# The search for the structures of LiGaPdI4

The nominal charges in LiGaPdI4 are Li +1, Ga +1, Pd +2 and I -1. A search relaxed 31368 starts, in cells of up to 56 atoms, and found 2842 distinct states, numbered from the lowest. These energies come from a learned interatomic potential, not from DFT, and are for static structures at zero pressure. They are in meV per atom above the lowest state. A structure is given by its space group, its conventional cell in Å and degrees, and one atom of each site, with its Wyckoff position and fractional coordinates. Wave vectors and meshes refer to the primitive cell that was calculated, which isn't always the one printed. An atom's neighbours are those within 1.2 times the distance of its nearest, with each distance scaled by the two atoms' covalent radii, and any within the sum of those radii.

## The course of the search

Of the states, 3 lie within 5 meV/atom of the lowest, 27 within 10, 613 within 25, 1454 within 50 and 2137 within 100. After the first search, 3 more lineages each began from starts of their own, and then all were merged. Before the merger the first search ended at +9.9 meV/atom, and the others at 0.0, 0.0 and +9.3. Of the single starts from known types or random cells, 2 relaxed straight to the lowest state, or were merged with one that did; a search can also get there by changing other states. Within 50 meV/atom of it, starts reached 1445 states, 1086 of them only once and 127 twice. By the Chao1 estimate about 4603 more in that range were missed.

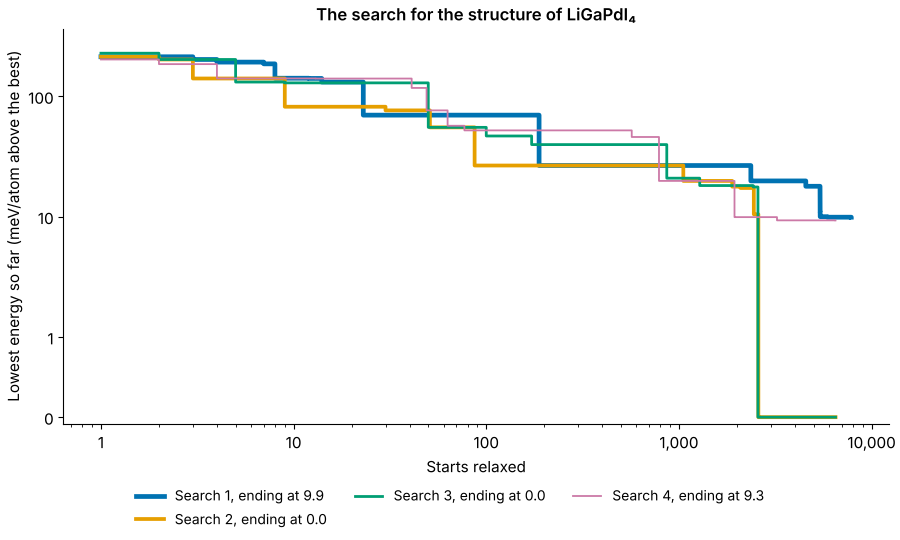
The lowest energy against the number of starts in 4 independent searches, which ended at 9.9, 0.0, 0.0 and 9.3 meV/atom above the lowest state. They were then merged, and 3,960 more starts, not shown, found nothing lower. The energy axis is linear up to 1 meV/atom and logarithmic above.

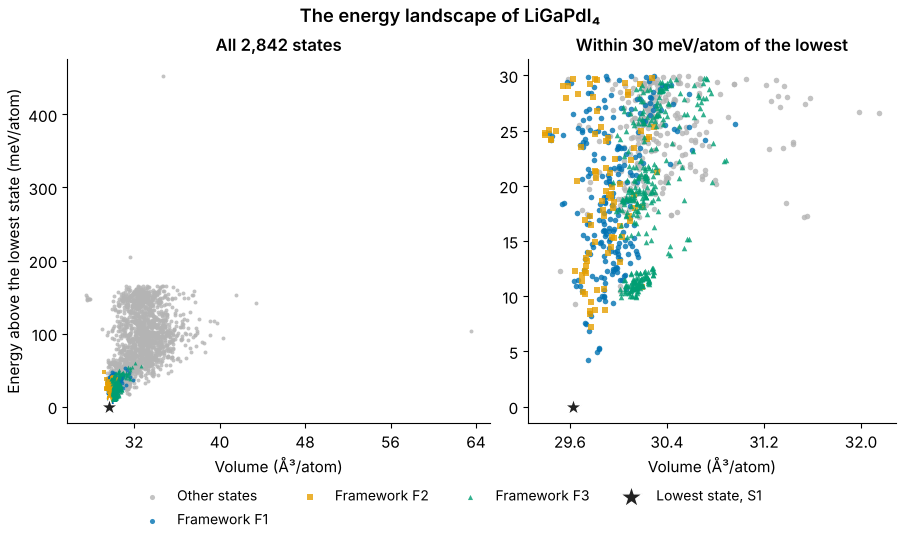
The energy and volume of the 2,842 states that the search relaxed fully, of which 913 lie within 30 meV/atom of the lowest. The lowest, S1, has space group P4322 and 29.63 Å³/atom. Only the lower starts were followed to the end, so high states are under-counted. A framework's colour marks any state that loosely matches its geometry, in a cell of any size.

## The low-lying structures

S1, with 28 atoms in the cell that was calculated:
P4322; a 8.351, b 8.351, c 11.896, α 90.0, β 90.0, γ 90.0
Li 4b 0.500 0.772 0.500
Ga 4a 0.268 0.000 0.250
Pd 4c 0.969 0.031 0.875
I 8d 0.241 0.533 0.499
I 8d 0.272 0.037 0.514
Li has 6 I at 2.92–2.98 Å; Ga has 2 I at 2.61 Å; Pd has 4 I at 2.67–2.91 Å.
Volume 29.63 Å³/atom. Energy 0.0 meV/atom.
By those neighbours, the Li polyhedra share edges with one another and form chains; no two Ga share an anion; the Pd polyhedra share edges with one another and form chains. All the bonds between cations and anions together form a three-dimensional network.

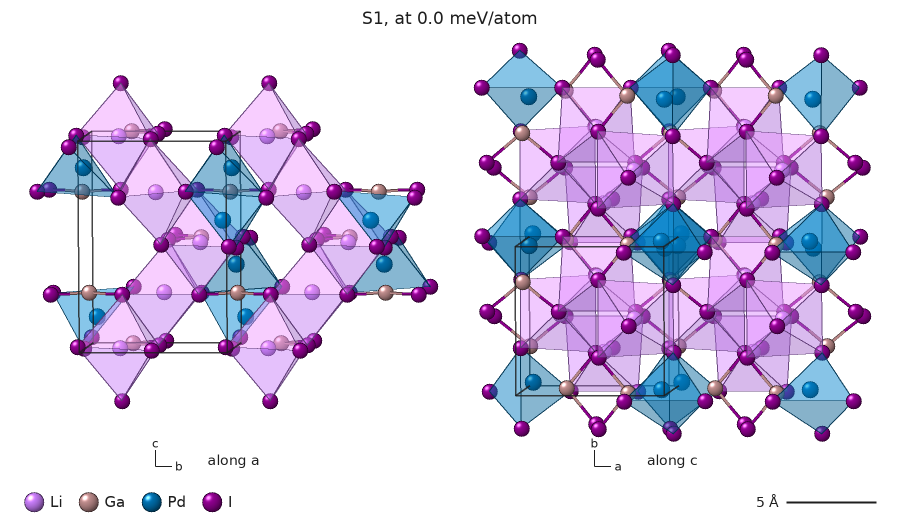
S1, at 0.0 meV/atom, seen along a (left) and along c (right), with its conventional cell outlined. Polyhedra are drawn round Li and Pd.

S2, with 56 atoms in the cell that was calculated:
P1; a 8.340, b 8.344, c 23.942, α 90.0, β 89.9, γ 90.0
Li 0.506 0.223 0.752
Li 0.776 0.494 0.626
Li 0.237 0.503 0.875
Li 0.006 0.279 0.002
Li 0.505 0.223 0.252
Li 0.775 0.503 0.129
Li 0.235 0.494 0.377
Li 0.506 0.765 0.502
Ga 0.275 0.989 0.876
Ga 0.736 0.993 0.626
Ga 0.006 0.732 0.002
Ga 0.009 0.261 0.747
Ga 0.275 0.993 0.377
Ga 0.737 0.990 0.128
Ga 0.006 0.724 0.502
Ga 0.003 0.261 0.256
Pd 0.974 0.961 0.564
Pd 0.974 0.022 0.687
Pd 0.036 0.965 0.938
Pd 0.036 0.029 0.813
Pd 0.976 0.966 0.066
Pd 0.975 0.030 0.190
Pd 0.038 0.961 0.440
Pd 0.037 0.022 0.316
I 0.248 0.461 0.751
I 0.764 0.526 0.502
I 0.472 0.752 0.875
I 0.539 0.235 0.627
I 0.275 0.959 0.743
I 0.043 0.265 0.619
I 0.739 0.038 0.996
I 0.966 0.727 0.868
I 0.538 0.752 0.626
I 0.469 0.235 0.875
I 0.767 0.460 0.750
I 0.245 0.533 0.000
I 0.734 0.958 0.758
I 0.965 0.273 0.881
I 0.043 0.720 0.633
I 0.278 0.030 0.509
I 0.245 0.460 0.254
I 0.767 0.533 0.004
I 0.474 0.752 0.377
I 0.543 0.236 0.128
I 0.278 0.958 0.246
I 0.047 0.274 0.122
I 0.734 0.030 0.495
I 0.969 0.720 0.371
I 0.540 0.753 0.128
I 0.473 0.235 0.377
I 0.763 0.461 0.253
I 0.248 0.526 0.501
I 0.737 0.959 0.260
I 0.969 0.265 0.385
I 0.046 0.727 0.135
I 0.273 0.038 0.008
Li has 6 I at 2.86–3.01 Å; Ga has 2 or 3 I at 2.57–3.09 Å (uncounted ones from 3.15); Pd has 4 I at 2.65–2.96 Å; Ga–Pd contacts of 2.48 Å.
Volume 29.75 Å³/atom. Energy +4.2 meV/atom.
By those neighbours, the Li polyhedra share edges with one another and form chains; no two Ga share an anion; the Pd polyhedra share edges with one another and form chains. All the bonds between cations and anions together form a three-dimensional network.

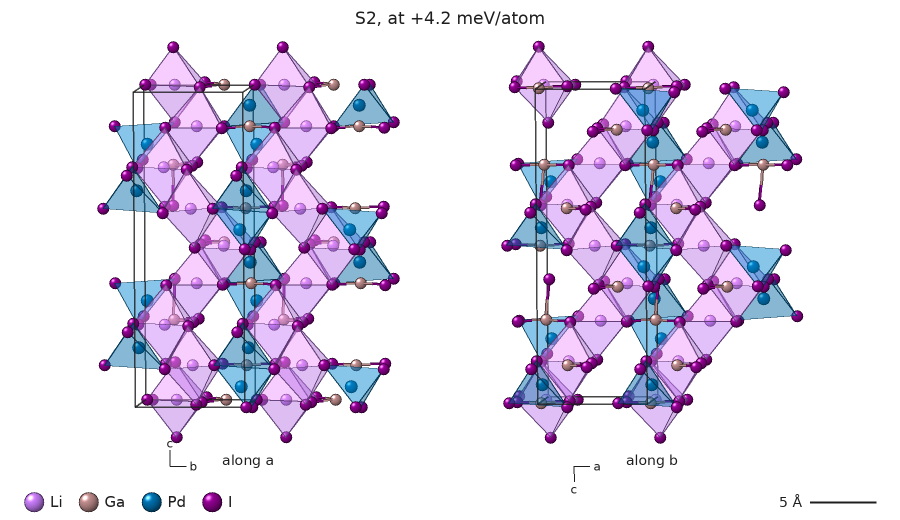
S2, at +4.2 meV/atom, seen along a (left) and along b (right), with its conventional cell outlined. Polyhedra are drawn round Li and Pd.

S3, with 56 atoms in the cell that was calculated:
C2; a 26.564, b 11.889, c 11.749, α 90.0, β 115.8, γ 90.0
Li 4c 0.811 0.571 0.176
Li 4c 0.940 0.312 0.311
Li 4c 0.687 0.569 0.326
Li 4c 0.564 0.296 0.197
Ga 4c 0.697 0.301 0.560
Ga 4c 0.941 0.022 0.575
Ga 4c 0.684 0.801 0.046
Ga 4c 0.937 0.573 0.072
Pd 2b 0.000 0.125 0.500
Pd 4c 0.876 0.437 0.909
Pd 4c 0.633 0.424 0.605
Pd 4c 0.745 0.904 0.242
Pd 2a 0.000 0.471 0.000
I 4c 0.812 0.584 0.425
I 4c 0.561 0.791 0.447
I 4c 0.688 0.323 0.331
I 4c 0.936 0.555 0.292
I 4c 0.821 0.316 0.663
I 4c 0.946 0.791 0.564
I 4c 0.575 0.549 0.722
I 4c 0.693 0.091 0.076
I 4c 0.687 0.583 0.075
I 4c 0.815 0.324 0.172
I 4c 0.562 0.547 0.210
I 4c 0.804 0.086 0.422
I 4c 0.685 0.316 0.843
I 4c 0.931 0.553 0.775
I 4c 0.562 0.291 0.949
I 4c 0.945 0.283 0.064
Li has 6 I at 2.87–3.15 Å; Ga has 2 or 3 I at 2.58–3.10 Å (uncounted ones from 3.14); Pd has 4 I at 2.65–2.98 Å; Ga–Pd contacts of 2.43–2.47 Å.
Volume 29.83 Å³/atom. Energy +5.0 meV/atom.
By those neighbours, the Li polyhedra share edges with one another and form chains; no two Ga share an anion; the Pd polyhedra share corners and edges with one another and form chains. All the bonds between cations and anions together form a three-dimensional network.

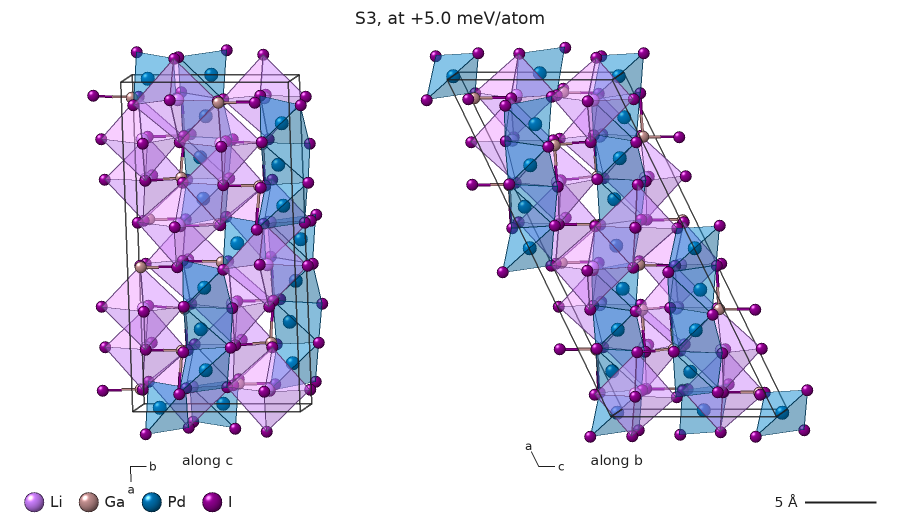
S3, at +5.0 meV/atom, seen along c (left) and along b (right), with its conventional cell outlined. Polyhedra are drawn round Li and Pd.

S4, with 56 atoms in the cell that was calculated:
P1; a 8.359, b 14.557, c 14.630, α 110.2, β 90.1, γ 90.7
Li 0.730 0.567 0.436
Li 0.002 0.814 0.934
Li 0.004 0.325 0.951
Li 0.252 0.820 0.186
Li 0.726 0.062 0.934
Li 0.003 0.304 0.426
Li 0.001 0.825 0.445
Li 0.273 0.311 0.686
Ga 0.498 0.296 0.935
Ga 0.773 0.314 0.190
Ga 0.278 0.546 0.911
Ga 0.549 0.796 0.926
Ga 0.495 0.806 0.422
Ga 0.771 0.827 0.680
Ga 0.229 0.065 0.438
Ga 0.501 0.325 0.447
Pd 0.310 0.723 0.969
Pd 0.533 0.268 0.268
Pd 0.484 0.476 0.987
Pd 0.536 0.360 0.115
Pd 0.467 0.144 0.392
Pd 0.540 0.768 0.750
Pd 0.466 0.988 0.482
Pd 0.526 0.864 0.602
I 0.972 0.435 0.311
I 0.036 0.445 0.816
I 0.258 0.924 0.048
I 0.740 0.209 0.831
I 0.964 0.193 0.068
I 0.256 0.206 0.828
I 0.735 0.924 0.045
I 0.030 0.686 0.055
I 0.461 0.169 0.057
I 0.233 0.448 0.087
I 0.766 0.670 0.808
I 0.534 0.684 0.079
I 0.527 0.444 0.797
I 0.239 0.687 0.783
I 0.780 0.463 0.078
I 0.465 0.457 0.317
I 0.968 0.940 0.809
I 0.026 0.946 0.319
I 0.263 0.423 0.547
I 0.739 0.707 0.328
I 0.965 0.698 0.567
I 0.253 0.707 0.324
I 0.744 0.425 0.546
I 0.034 0.187 0.557
I 0.462 0.672 0.551
I 0.226 0.953 0.586
I 0.770 0.163 0.301
I 0.539 0.194 0.580
I 0.530 0.935 0.293
I 0.229 0.178 0.287
I 0.774 0.967 0.573
I 0.467 0.957 0.812
Li has 6 I at 2.83–3.16 Å; Ga has 2 or 3 I at 2.58–3.10 Å (uncounted ones from 3.13); Pd has 4 I at 2.66–2.98 Å; Ga–Pd contacts of 2.43–2.48 Å.
Volume 29.84 Å³/atom. Energy +5.2 meV/atom.
By those neighbours, the Li polyhedra share edges with one another and form chains; no two Ga share an anion; the Pd polyhedra share corners and edges with one another and form chains. All the bonds between cations and anions together form a three-dimensional network.

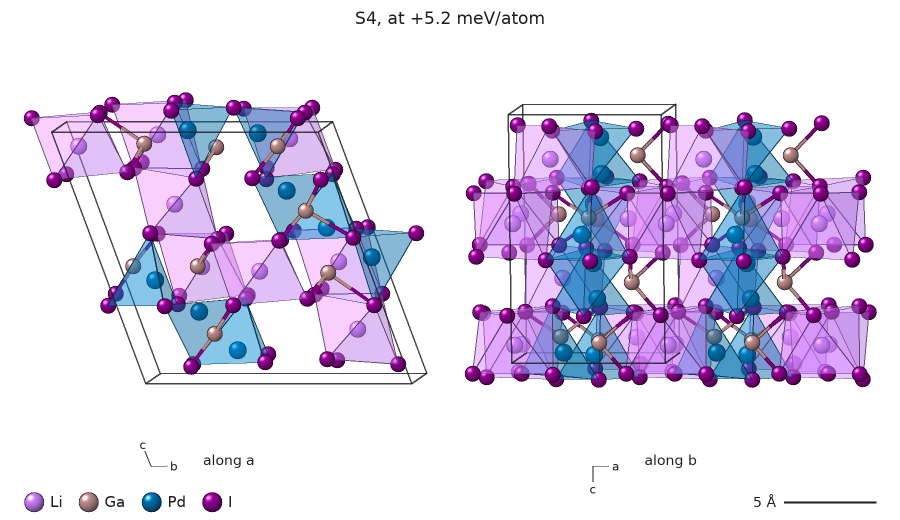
S4, at +5.2 meV/atom, seen along a (left) and along b (right), with its conventional cell outlined. Polyhedra are drawn round Li and Pd.

S5, with 56 atoms in the cell that was calculated:
P1; a 8.358, b 8.358, c 23.923, α 90.3, β 90.3, γ 90.6
Li 0.221 0.493 0.755
Li 0.497 0.247 0.627
Li 0.498 0.765 0.878
Li 0.770 0.496 0.003
Li 0.233 0.499 0.252
Li 0.502 0.227 0.128
Li 0.504 0.776 0.376
Li 0.750 0.499 0.503
Ga 0.993 0.725 0.879
Ga 0.043 0.221 0.624
Ga 0.729 0.996 0.003
Ga 0.267 0.001 0.761
Ga 0.996 0.729 0.369
Ga 0.001 0.268 0.127
Ga 0.776 0.953 0.506
Ga 0.273 0.004 0.251
Pd 0.806 0.191 0.565
Pd 0.035 0.014 0.697
Pd 0.963 0.964 0.941
Pd 0.023 0.962 0.819
Pd 0.967 0.030 0.065
Pd 0.033 0.034 0.189
Pd 0.983 0.961 0.434
Pd 0.035 0.974 0.312
I 0.459 0.759 0.753
I 0.526 0.243 0.503
I 0.752 0.525 0.880
I 0.230 0.468 0.629
I 0.957 0.718 0.749
I 0.261 0.977 0.619
I 0.036 0.269 0.995
I 0.722 0.032 0.872
I 0.754 0.470 0.627
I 0.236 0.531 0.878
I 0.463 0.244 0.753
I 0.531 0.754 0.003
I 0.962 0.263 0.761
I 0.271 0.034 0.885
I 0.735 0.966 0.639
I 0.020 0.735 0.512
I 0.466 0.761 0.252
I 0.532 0.236 0.004
I 0.753 0.534 0.377
I 0.244 0.467 0.127
I 0.963 0.726 0.245
I 0.271 0.963 0.120
I 0.031 0.262 0.491
I 0.734 0.035 0.369
I 0.762 0.466 0.126
I 0.238 0.537 0.377
I 0.472 0.245 0.251
I 0.529 0.766 0.502
I 0.966 0.275 0.258
I 0.279 0.040 0.381
I 0.729 0.961 0.135
I 0.035 0.727 0.010
Li has 6 I at 2.83–3.10 Å; Ga has 2 or 3 I at 2.58–2.99 Å; Pd has 4 I at 2.66–2.96 Å; Ga–Pd contacts of 2.44–2.47 Å.
Volume 29.84 Å³/atom. Energy +5.3 meV/atom.
By those neighbours, the Li polyhedra share edges with one another and form chains; no two Ga share an anion; the Pd polyhedra share corners and edges with one another and form chains. All the bonds between cations and anions together form a three-dimensional network.

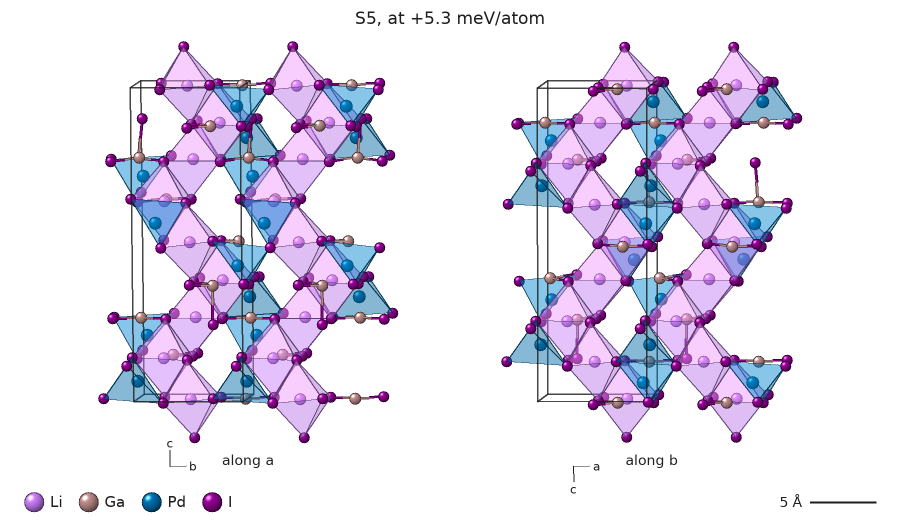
S5, at +5.3 meV/atom, seen along a (left) and along b (right), with its conventional cell outlined. Polyhedra are drawn round Li and Pd.

S6, with 56 atoms in the cell that was calculated:
P1; a 8.377, b 8.413, c 23.651, α 90.3, β 91.1, γ 90.2
Li 0.507 0.234 0.244
Li 0.247 0.498 0.375
Li 0.779 0.502 0.120
Li 0.502 0.776 0.996
Li 0.483 0.232 0.745
Li 0.221 0.504 0.871
Li 0.768 0.479 0.615
Li 0.503 0.732 0.487
Ga 0.741 0.008 0.122
Ga 0.294 0.013 0.372
Ga 0.999 0.736 0.997
Ga 0.005 0.274 0.254
Ga 0.701 0.998 0.629
Ga 0.264 0.999 0.872
Ga 0.949 0.765 0.485
Ga 0.991 0.272 0.747
Pd 0.195 0.778 0.539
Pd 0.055 0.023 0.312
Pd 0.971 0.976 0.058
Pd 0.980 0.046 0.185
Pd 0.028 0.967 0.932
Pd 0.027 0.032 0.808
Pd 0.929 0.959 0.569
Pd 0.955 0.036 0.686
I 0.766 0.472 0.244
I 0.270 0.493 0.494
I 0.544 0.766 0.120
I 0.495 0.249 0.366
I 0.750 0.962 0.255
I 0.980 0.275 0.374
I 0.271 0.040 0.002
I 0.042 0.735 0.127
I 0.477 0.760 0.367
I 0.539 0.242 0.120
I 0.245 0.470 0.247
I 0.759 0.538 0.995
I 0.282 0.969 0.237
I 0.040 0.276 0.112
I 0.992 0.746 0.374
I 0.732 0.011 0.482
I 0.746 0.464 0.742
I 0.240 0.539 0.995
I 0.499 0.758 0.613
I 0.460 0.242 0.870
I 0.708 0.961 0.750
I 0.955 0.273 0.876
I 0.251 0.042 0.484
I 0.016 0.720 0.633
I 0.462 0.761 0.871
I 0.515 0.239 0.616
I 0.232 0.468 0.747
I 0.765 0.517 0.493
I 0.263 0.965 0.739
I 0.033 0.260 0.612
I 0.956 0.730 0.861
I 0.728 0.038 0.987
Li has 6 I at 2.80–3.36 Å; Ga has 2 or 3 I at 2.58–3.10 Å (uncounted ones from 3.16); Pd has 3 or 4 I at 2.63–3.07 Å; Ga–Pd contacts of 2.39–2.46 Å.
Volume 29.76 Å³/atom. Energy +6.8 meV/atom.
By those neighbours, the Li polyhedra share edges with one another and form chains; no two Ga share an anion; the Pd polyhedra share corners and edges with one another and form isolated groups. All the bonds between cations and anions together form a three-dimensional network.

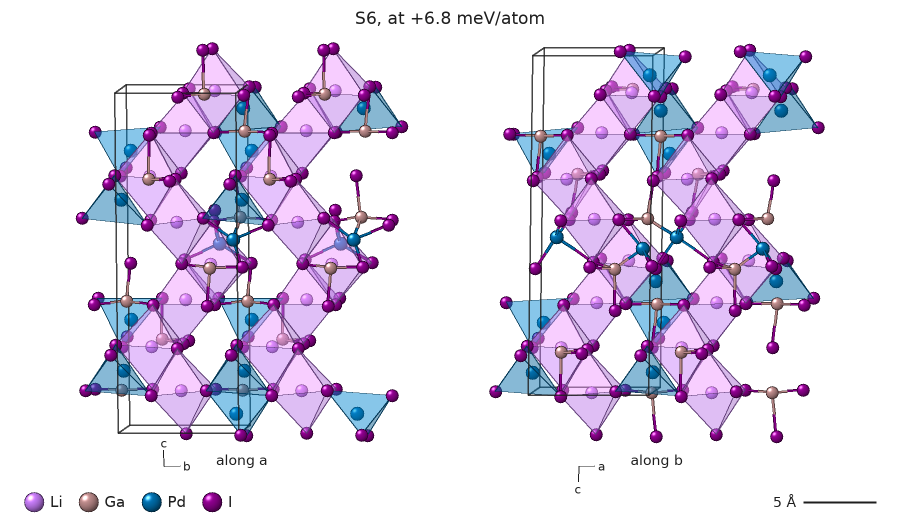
S6, at +6.8 meV/atom, seen along a (left) and along b (right), with its conventional cell outlined. Polyhedra are drawn round Li and Pd where four to nine neighbours enclose it.

S7, with 56 atoms in the cell that was calculated:
P1; a 11.770, b 11.846, c 11.960, α 90.0, β 90.1, γ 90.0
Li 0.642 0.138 0.484
Li 0.642 0.866 0.738
Li 0.366 0.142 0.239
Li 0.369 0.874 0.988
Li 0.143 0.642 0.493
Li 0.641 0.363 0.740
Li 0.874 0.644 0.239
Li 0.878 0.365 0.994
Ga 0.142 0.875 0.235
Ga 0.367 0.640 0.741
Ga 0.140 0.144 0.979
Ga 0.364 0.376 0.490
Ga 0.637 0.373 0.241
Ga 0.878 0.140 0.736
Ga 0.640 0.642 0.995
Ga 0.875 0.872 0.486
Pd 0.507 0.541 0.866
Pd 0.977 0.003 0.613
Pd 0.041 0.010 0.111
Pd 0.504 0.476 0.366
Pd 0.003 0.035 0.863
Pd 0.471 0.510 0.613
Pd 0.534 0.505 0.114
Pd 0.009 0.975 0.363
I 0.392 0.157 0.489
I 0.620 0.860 0.988
I 0.362 0.895 0.238
I 0.653 0.117 0.737
I 0.162 0.889 0.503
I 0.393 0.354 0.753
I 0.851 0.122 0.004
I 0.624 0.659 0.252
I 0.397 0.859 0.740
I 0.617 0.153 0.240
I 0.653 0.893 0.490
I 0.361 0.119 0.989
I 0.390 0.662 0.472
I 0.852 0.890 0.226
I 0.159 0.124 0.727
I 0.625 0.349 0.979
I 0.894 0.653 0.487
I 0.118 0.360 0.990
I 0.858 0.393 0.240
I 0.151 0.620 0.737
I 0.663 0.389 0.501
I 0.887 0.850 0.752
I 0.351 0.625 0.003
I 0.122 0.160 0.255
I 0.888 0.359 0.744
I 0.121 0.656 0.240
I 0.148 0.398 0.486
I 0.859 0.617 0.991
I 0.889 0.160 0.478
I 0.352 0.389 0.224
I 0.662 0.620 0.725
I 0.123 0.852 0.975
Li has 6 I at 2.83–3.07 Å; Ga has 2 or 3 I at 2.55–3.10 Å (uncounted ones from 3.13); Pd has 4 I at 2.65–3.00 Å; Ga–Pd contacts of 2.46 Å.
Volume 29.78 Å³/atom. Energy +7.2 meV/atom.
By those neighbours, the Li polyhedra share corners and edges with one another and form sheets; no two Ga share an anion; the Pd polyhedra share edges with one another and form chains. All the bonds between cations and anions together form a three-dimensional network.

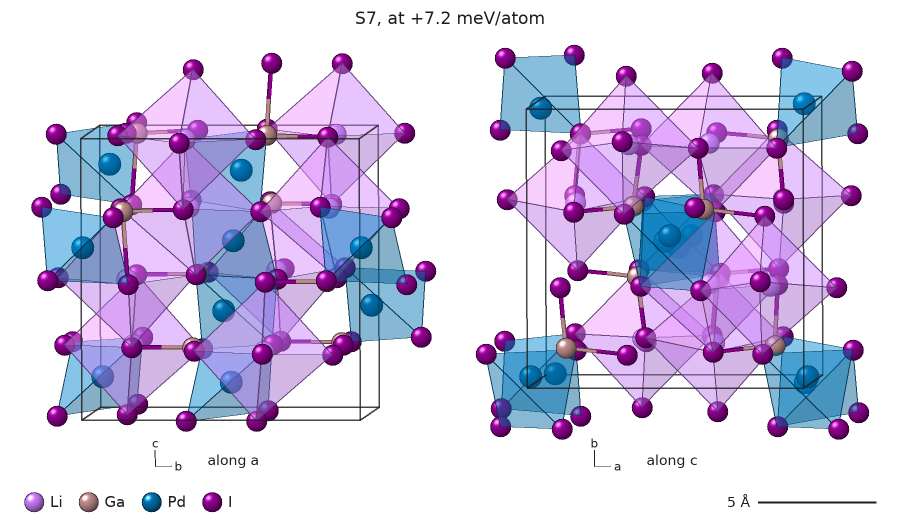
S7, at +7.2 meV/atom, seen along a (left) and along c (right), with its conventional cell outlined. Polyhedra are drawn round Li and Pd.

S8, with 56 atoms in the cell that was calculated:
P1; a 8.412, b 14.356, c 14.626, α 70.5, β 89.9, γ 89.7
Li 0.727 0.561 0.566
Li 0.004 0.067 0.804
Li 0.991 0.051 0.333
Li 0.250 0.821 0.830
Li 0.740 0.074 0.062
Li 0.003 0.572 0.305
Li 0.998 0.562 0.824
Li 0.270 0.314 0.311
Ga 0.498 0.069 0.287
Ga 0.775 0.808 0.315
Ga 0.269 0.098 0.549
Ga 0.522 0.048 0.830
Ga 0.512 0.583 0.809
Ga 0.773 0.314 0.805
Ga 0.233 0.563 0.065
Ga 0.500 0.549 0.324
Pd 0.284 0.922 0.625
Pd 0.533 0.731 0.272
Pd 0.465 0.020 0.462
Pd 0.539 0.885 0.360
Pd 0.466 0.611 0.144
Pd 0.528 0.228 0.769
Pd 0.474 0.521 0.987
Pd 0.544 0.398 0.858
I 0.968 0.687 0.437
I 0.025 0.184 0.445
I 0.001 0.929 0.706
I 0.741 0.176 0.206
I 0.969 0.935 0.200
I 0.253 0.176 0.204
I 0.756 0.955 0.940
I 0.273 0.688 0.707
I 0.469 0.946 0.170
I 0.227 0.908 0.445
I 0.780 0.203 0.671
I 0.552 0.953 0.702
I 0.522 0.207 0.444
I 0.252 0.194 0.677
I 0.766 0.924 0.469
I 0.467 0.679 0.460
I 0.973 0.201 0.930
I 0.033 0.686 0.949
I 0.259 0.452 0.422
I 0.744 0.681 0.706
I 0.970 0.443 0.693
I 0.534 0.714 0.938
I 0.741 0.451 0.423
I 0.037 0.443 0.185
I 0.460 0.437 0.675
I 0.232 0.422 0.946
I 0.773 0.698 0.167
I 0.537 0.420 0.192
I 0.270 0.961 0.928
I 0.229 0.716 0.183
I 0.775 0.436 0.964
I 0.471 0.194 0.958
Li has 6 I at 2.80–3.35 Å; Ga has 3 I at 2.59–3.09 Å (uncounted ones from 3.17); Pd has 3 or 4 I at 2.63–2.99 Å; Ga–Pd contacts of 2.40–2.46 Å.
Volume 29.74 Å³/atom. Energy +7.5 meV/atom.
By those neighbours, the Li polyhedra share edges with one another and form chains; no two Ga share an anion; the Pd polyhedra share corners and edges with one another and form isolated groups. All the bonds between cations and anions together form a three-dimensional network.

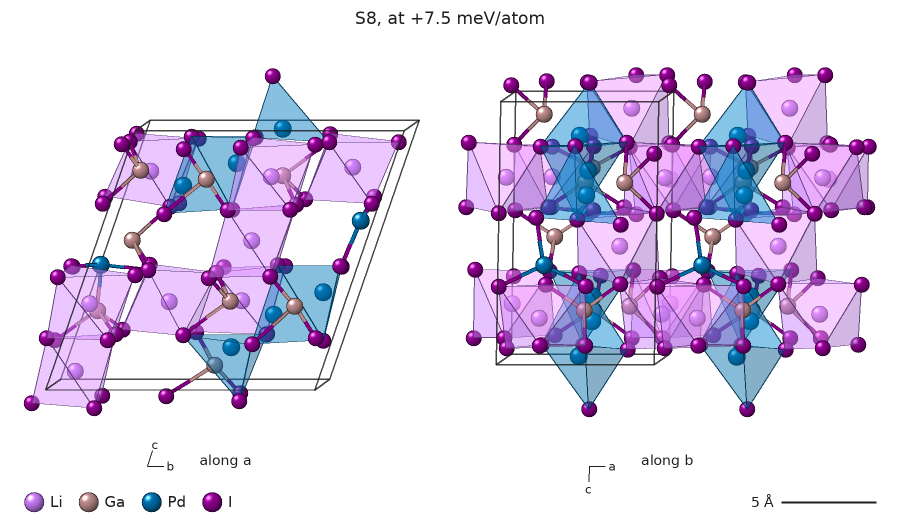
S8, at +7.5 meV/atom, seen along a (left) and along b (right), with its conventional cell outlined. Polyhedra are drawn round Li and Pd where four to nine neighbours enclose it.

S9, with 56 atoms in the cell that was calculated:
P1; a 11.833, b 11.895, c 14.353, α 113.8, β 113.3, γ 90.4
Li 0.431 0.698 0.124
Li 0.073 0.073 0.887
Li 0.553 0.549 0.368
Li 0.949 0.676 0.624
Li 0.926 0.171 0.104
Li 0.569 0.573 0.868
Li 0.051 0.042 0.367
Li 0.445 0.183 0.618
Ga 0.341 0.841 0.397
Ga 0.195 0.465 0.107
Ga 0.176 0.955 0.633
Ga 0.302 0.801 0.877
Ga 0.812 0.321 0.359
Ga 0.695 0.925 0.121
Ga 0.687 0.452 0.630
Ga 0.788 0.311 0.877
Pd 0.339 0.873 0.750
Pd 0.111 0.396 0.206
Pd 0.248 0.791 0.508
Pd 0.182 0.650 0.271
Pd 0.845 0.371 0.755
Pd 0.500 0.964 0.995
Pd 0.747 0.286 0.493
Pd 0.653 0.122 0.242
I 0.174 0.174 0.121
I 0.194 0.166 0.620
I 0.081 0.817 0.873
I 0.547 0.802 0.372
I 0.419 0.447 0.122
I 0.300 0.042 0.370
I 0.325 0.582 0.874
I 0.957 0.931 0.630
I 0.172 0.694 0.101
I 0.026 0.794 0.360
I 0.581 0.810 0.852
I 0.184 0.651 0.611
I 0.474 0.944 0.638
I 0.322 0.097 0.887
I 0.321 0.550 0.400
I 0.900 0.455 0.101
I 0.673 0.707 0.121
I 0.700 0.664 0.616
I 0.562 0.322 0.864
I 0.034 0.305 0.358
I 0.913 0.941 0.118
I 0.800 0.542 0.366
I 0.815 0.087 0.867
I 0.462 0.426 0.620
I 0.674 0.205 0.101
I 0.525 0.296 0.351
I 0.075 0.324 0.882
I 0.686 0.154 0.602
I 0.972 0.430 0.639
I 0.819 0.595 0.879
I 0.815 0.043 0.383
I 0.416 0.947 0.137
Li has 5 or 6 I at 2.78–3.18 Å; Ga has 3 I at 2.59–3.11 Å (uncounted ones from 3.16); Pd has 3 or 4 I at 2.63–2.99 Å; Ga–Pd contacts of 2.40–2.48 Å.
Volume 29.72 Å³/atom. Energy +7.6 meV/atom.
By those neighbours, the Li polyhedra share edges with one another and form chains; no two Ga share an anion; the Pd polyhedra share corners and edges with one another and form isolated groups. All the bonds between cations and anions together form a three-dimensional network.

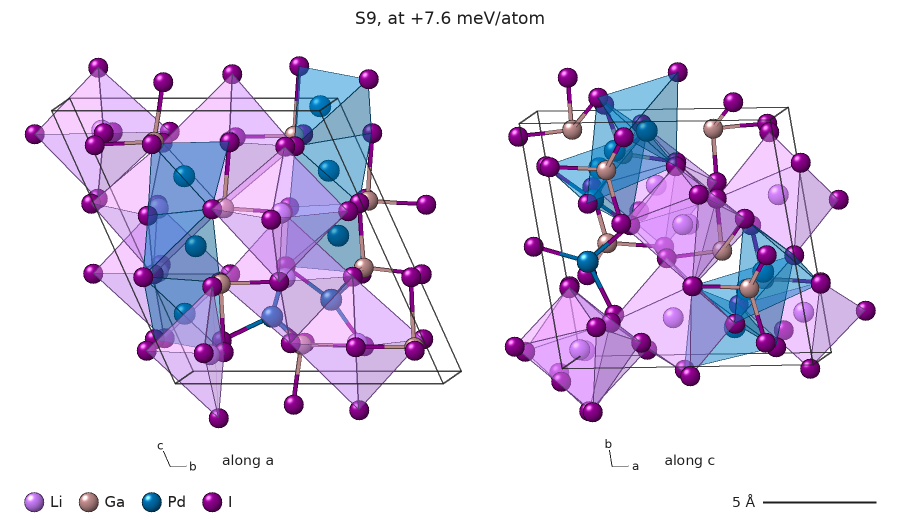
S9, at +7.6 meV/atom, seen along a (left) and along c (right), with its conventional cell outlined. Polyhedra are drawn round Li and Pd where four to nine neighbours enclose it.

S10, with 56 atoms in the cell that was calculated:
P1; a 8.389, b 8.412, c 23.628, α 90.5, β 90.9, γ 90.3
Li 0.497 0.217 0.754
Li 0.751 0.495 0.629
Li 0.227 0.497 0.877
Li 0.501 0.770 0.003
Li 0.002 0.724 0.494
Li 0.524 0.235 0.254
Li 0.781 0.503 0.128
Li 0.249 0.507 0.378
Ga 0.267 0.996 0.878
Ga 0.750 0.041 0.619
Ga 0.003 0.728 0.003
Ga 0.991 0.262 0.757
Ga 0.295 0.017 0.370
Ga 0.737 0.998 0.127
Ga 0.013 0.281 0.250
Ga 0.465 0.761 0.507
Pd 0.711 0.797 0.562
Pd 0.963 0.033 0.691
Pd 0.033 0.964 0.941
Pd 0.026 0.024 0.817
Pd 0.974 0.964 0.066
Pd 0.972 0.034 0.191
Pd 0.075 0.002 0.432
Pd 0.040 0.052 0.312
I 0.232 0.457 0.751
I 0.744 0.514 0.502
I 0.463 0.757 0.878
I 0.518 0.235 0.629
I 0.260 0.955 0.746
I 0.013 0.261 0.616
I 0.732 0.034 0.996
I 0.960 0.722 0.872
I 0.493 0.721 0.638
I 0.464 0.238 0.878
I 0.753 0.459 0.754
I 0.243 0.532 0.003
I 0.725 0.960 0.760
I 0.964 0.268 0.887
I 0.994 0.748 0.626
I 0.285 0.012 0.516
I 0.262 0.469 0.253
I 0.761 0.532 0.004
I 0.498 0.771 0.389
I 0.543 0.239 0.129
I 0.292 0.963 0.251
I 0.047 0.271 0.122
I 0.787 0.029 0.492
I 0.000 0.736 0.372
I 0.539 0.759 0.128
I 0.495 0.251 0.379
I 0.775 0.477 0.251
I 0.267 0.520 0.504
I 0.739 0.967 0.262
I 0.984 0.290 0.385
I 0.047 0.731 0.137
I 0.276 0.034 0.011
Li has 5 or 6 I at 2.80–3.14 Å; Ga has 2 to 4 I at 2.57–3.12 Å (uncounted ones from 3.14); Pd has 4 I at 2.64–3.08 Å; Ga–Pd contacts of 2.38–2.48 Å.
Volume 29.77 Å³/atom. Energy +8.2 meV/atom.
By those neighbours, the Li polyhedra share edges with one another and form chains; the Ga polyhedra share corners with one another and form isolated groups; the Pd polyhedra share corners and edges with one another and form chains. All the bonds between cations and anions together form a three-dimensional network.

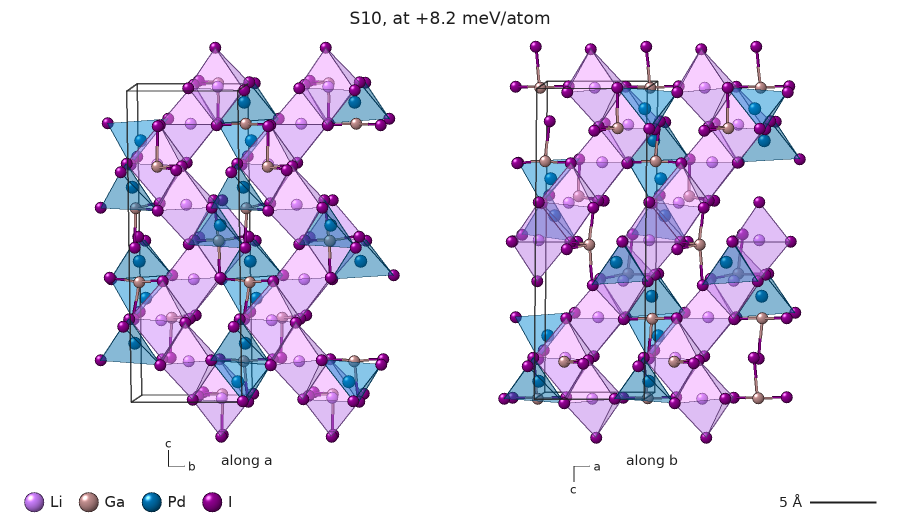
S10, at +8.2 meV/atom, seen along a (left) and along b (right), with its conventional cell outlined. Polyhedra are drawn round Li and Pd.

S11, with 56 atoms in the cell that was calculated:
P1; a 8.362, b 14.550, c 14.552, α 109.7, β 90.0, γ 90.0
Li 0.000 0.516 0.771
Li 0.516 0.766 0.024
Li 0.514 0.248 0.993
Li 0.244 0.254 0.251
Li 0.786 0.004 0.505
Li 0.515 0.261 0.513
Li 0.519 0.744 0.492
Li 0.244 0.759 0.755
Ga 0.007 0.260 0.018
Ga 0.012 0.740 0.002
Ga 0.283 0.002 0.005
Ga 0.744 0.250 0.762
Ga 0.019 0.769 0.507
Ga 0.016 0.244 0.497
Ga 0.285 0.506 0.499
Ga 0.742 0.751 0.251
Pd 0.047 0.921 0.050
Pd 0.981 0.803 0.181
Pd 0.047 0.080 0.957
Pd 0.986 0.206 0.835
Pd 0.052 0.425 0.549
Pd 0.980 0.299 0.677
Pd 0.045 0.585 0.458
Pd 0.984 0.707 0.329
I 0.549 0.372 0.873
I 0.482 0.881 0.886
I 0.251 0.361 0.112
I 0.773 0.647 0.897
I 0.052 0.395 0.884
I 0.746 0.405 0.639
I 0.980 0.377 0.361
I 0.287 0.617 0.353
I 0.253 0.645 0.894
I 0.769 0.359 0.112
I 0.546 0.635 0.133
I 0.480 0.124 0.123
I 0.049 0.613 0.124
I 0.744 0.605 0.368
I 0.286 0.390 0.656
I 0.979 0.635 0.648
I 0.552 0.875 0.376
I 0.483 0.383 0.384
I 0.260 0.862 0.612
I 0.776 0.146 0.396
I 0.054 0.898 0.386
I 0.743 0.906 0.141
I 0.980 0.876 0.861
I 0.288 0.117 0.855
I 0.256 0.147 0.396
I 0.778 0.862 0.612
I 0.552 0.133 0.632
I 0.480 0.625 0.624
I 0.052 0.110 0.626
I 0.742 0.102 0.867
I 0.286 0.891 0.157
I 0.980 0.130 0.147
Li has 6 I at 2.81–3.13 Å; Ga has 2 or 3 I at 2.56–3.07 Å (uncounted ones from 3.09); Pd has 4 I at 2.65–2.96 Å; Ga–Pd contacts of 2.46–2.48 Å.
Volume 29.77 Å³/atom. Energy +8.4 meV/atom.
By those neighbours, the Li polyhedra share corners and edges with one another and form sheets; no two Ga share an anion; the Pd polyhedra share edges with one another and form chains. All the bonds between cations and anions together form a three-dimensional network.

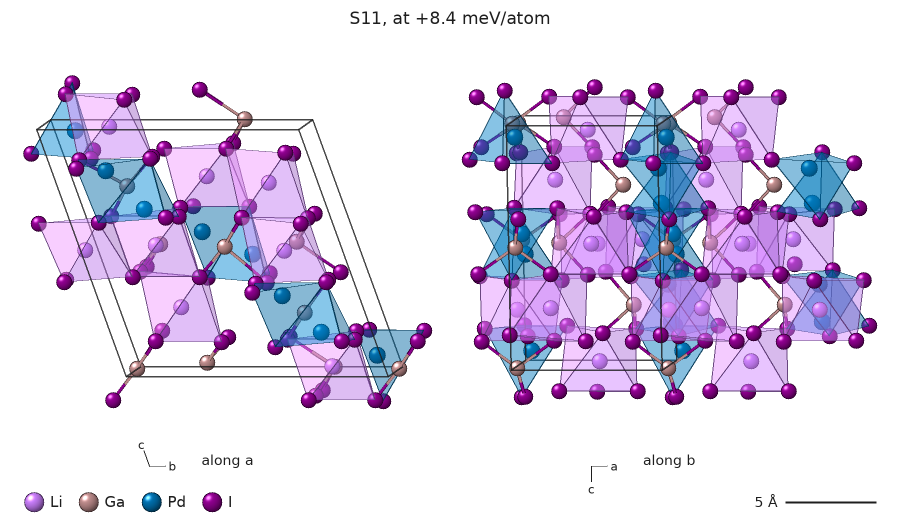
S11, at +8.4 meV/atom, seen along a (left) and along b (right), with its conventional cell outlined. Polyhedra are drawn round Li and Pd.

S12, with 56 atoms in the cell that was calculated:
P1; a 8.393, b 14.433, c 14.555, α 71.0, β 89.3, γ 89.1
Li 0.264 0.435 0.433
Li 0.000 0.672 0.951
Li 0.743 0.179 0.189
Li 0.497 0.166 0.941
Li 0.261 0.938 0.939
Li 0.999 0.695 0.427
Li 0.982 0.177 0.446
Li 0.723 0.691 0.685
Ga 0.035 0.198 0.933
Ga 0.503 0.698 0.932
Ga 0.231 0.688 0.188
Ga 0.748 0.449 0.905
Ga 0.495 0.195 0.420
Ga 0.207 0.183 0.671
Ga 0.767 0.931 0.439
Ga 0.499 0.673 0.446
Pd 0.789 0.271 0.970
Pd 0.467 0.733 0.266
Pd 0.536 0.517 0.981
Pd 0.472 0.641 0.111
Pd 0.528 0.854 0.394
Pd 0.427 0.239 0.740
Pd 0.531 0.013 0.483
Pd 0.462 0.142 0.596
I 0.035 0.567 0.306
I 0.975 0.559 0.810
I 0.754 0.068 0.053
I 0.258 0.790 0.832
I 0.031 0.805 0.068
I 0.740 0.795 0.829
I 0.230 0.075 0.052
I 0.005 0.307 0.085
I 0.531 0.833 0.059
I 0.774 0.551 0.085
I 0.216 0.332 0.816
I 0.504 0.309 0.057
I 0.479 0.555 0.794
I 0.713 0.315 0.785
I 0.239 0.534 0.074
I 0.537 0.542 0.315
I 0.003 0.082 0.812
I 0.966 0.051 0.324
I 0.741 0.577 0.545
I 0.250 0.293 0.326
I 0.013 0.313 0.561
I 0.733 0.293 0.323
I 0.258 0.576 0.546
I 0.963 0.812 0.560
I 0.524 0.332 0.549
I 0.763 0.049 0.589
I 0.225 0.836 0.304
I 0.456 0.809 0.581
I 0.463 0.064 0.294
I 0.769 0.820 0.288
I 0.209 0.037 0.581
I 0.503 0.046 0.816
Li has 5 or 6 I at 2.79–3.16 Å; Ga has 2 to 4 I at 2.58–3.11 Å (uncounted ones from 3.13); Pd has 4 I at 2.64–3.11 Å; Ga–Pd contacts of 2.38–2.48 Å.
Volume 29.77 Å³/atom. Energy +8.5 meV/atom.
By those neighbours, the Li polyhedra share edges with one another and form chains; the Ga polyhedra share corners with one another and form isolated groups; the Pd polyhedra share corners and edges with one another and form chains. All the bonds between cations and anions together form a three-dimensional network.

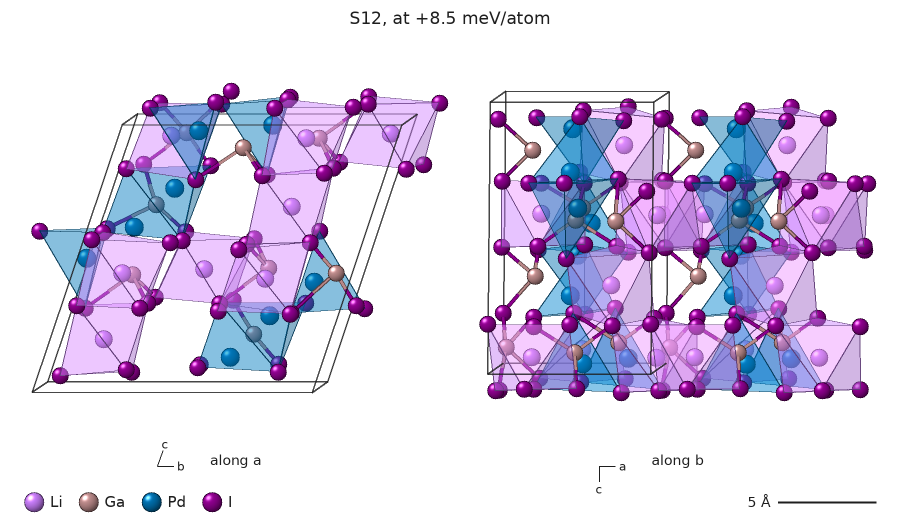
S12, at +8.5 meV/atom, seen along a (left) and along b (right), with its conventional cell outlined. Polyhedra are drawn round Li and Pd.

S13, with 56 atoms in the cell that was calculated:
P1; a 8.365, b 8.387, c 23.763, α 90.0, β 90.0, γ 90.1
Li 0.230 0.496 0.249
Li 0.498 0.769 0.375
Li 0.498 0.234 0.122
Li 0.985 0.281 0.878
Li 0.229 0.508 0.747
Li 0.501 0.778 0.880
Li 0.505 0.227 0.625
Li 0.773 0.500 0.500
Ga 0.990 0.272 0.129
Ga 0.002 0.728 0.372
Ga 0.722 0.004 0.007
Ga 0.271 0.997 0.248
Ga 0.004 0.266 0.619
Ga 0.997 0.736 0.886
Ga 0.732 0.996 0.497
Ga 0.267 0.999 0.750
Pd 0.972 0.961 0.436
Pd 0.036 0.966 0.312
Pd 0.970 0.037 0.064
Pd 0.030 0.030 0.188
Pd 0.959 0.981 0.941
Pd 0.035 0.962 0.815
Pd 0.968 0.025 0.561
Pd 0.031 0.036 0.687
I 0.467 0.238 0.250
I 0.534 0.757 0.500
I 0.753 0.465 0.128
I 0.242 0.530 0.375
I 0.965 0.268 0.259
I 0.274 0.032 0.383
I 0.036 0.733 0.006
I 0.727 0.961 0.132
I 0.759 0.532 0.376
I 0.235 0.466 0.126
I 0.467 0.756 0.250
I 0.534 0.244 0.001
I 0.962 0.725 0.243
I 0.271 0.963 0.118
I 0.729 0.033 0.368
I 0.039 0.268 0.493
I 0.463 0.242 0.750
I 0.537 0.759 0.999
I 0.764 0.464 0.624
I 0.238 0.536 0.875
I 0.965 0.278 0.757
I 0.271 0.045 0.883
I 0.037 0.725 0.508
I 0.730 0.966 0.633
I 0.759 0.539 0.874
I 0.245 0.464 0.624
I 0.468 0.762 0.752
I 0.537 0.238 0.500
I 0.968 0.734 0.741
I 0.273 0.965 0.618
I 0.729 0.040 0.866
I 0.034 0.280 0.995
Li has 6 I at 2.82–3.11 Å; Ga has 2 or 3 I at 2.56–3.09 Å (uncounted ones from 3.10); Pd has 4 I at 2.65–3.05 Å; Ga–Pd contacts of 2.46–2.48 Å.
Volume 29.77 Å³/atom. Energy +8.7 meV/atom.
By those neighbours, the Li polyhedra share corners and edges with one another and form sheets; no two Ga share an anion; the Pd polyhedra share edges with one another and form chains. All the bonds between cations and anions together form a three-dimensional network.

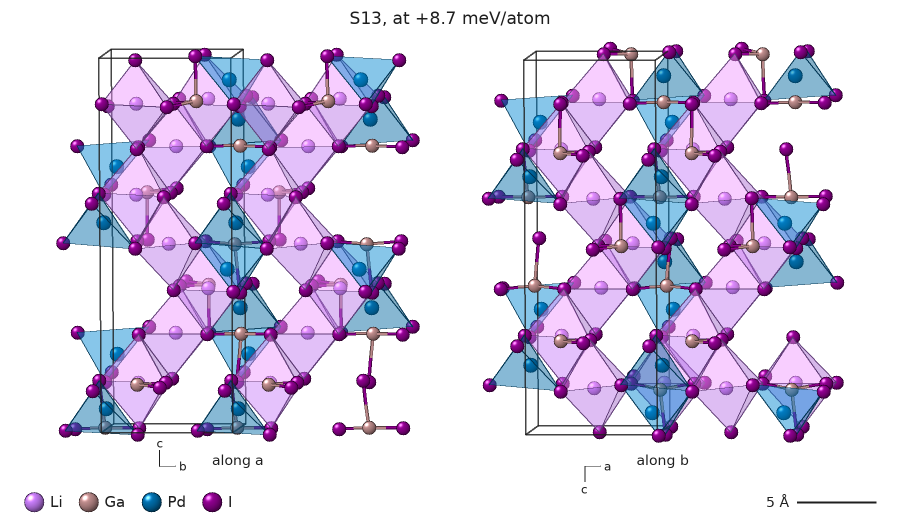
S13, at +8.7 meV/atom, seen along a (left) and along b (right), with its conventional cell outlined. Polyhedra are drawn round Li and Pd.

S14, with 56 atoms in the cell that was calculated:
P1; a 8.366, b 11.936, c 16.715, α 90.0, β 90.1, γ 90.0
Li 0.724 0.501 0.513
Li 0.495 0.754 0.619
Li 0.495 0.256 0.886
Li 0.773 0.003 0.757
Li 0.224 0.502 0.240
Li 0.500 0.748 0.112
Li 0.498 0.244 0.384
Li 0.773 0.997 0.244
Ga 0.005 0.259 0.864
Ga 0.010 0.754 0.638
Ga 0.732 0.004 0.999
Ga 0.270 0.502 0.997
Ga 0.003 0.244 0.365
Ga 0.997 0.750 0.133
Ga 0.734 0.998 0.502
Ga 0.267 0.499 0.504
Pd 0.971 0.874 0.516
Pd 0.037 0.628 0.518
Pd 0.968 0.128 0.981
Pd 0.036 0.375 0.986
Pd 0.964 0.875 0.016
Pd 0.030 0.623 0.017
Pd 0.969 0.125 0.486
Pd 0.033 0.372 0.483
I 0.469 0.497 0.880
I 0.536 0.000 0.621
I 0.758 0.248 0.767
I 0.247 0.752 0.735
I 0.963 0.511 0.865
I 0.270 0.761 0.982
I 0.035 0.015 0.636
I 0.723 0.261 0.519
I 0.763 0.750 0.732
I 0.243 0.246 0.767
I 0.467 0.502 0.623
I 0.531 0.000 0.880
I 0.965 0.485 0.634
I 0.273 0.235 0.519
I 0.727 0.734 0.981
I 0.036 0.983 0.865
I 0.467 0.498 0.383
I 0.534 0.998 0.120
I 0.760 0.249 0.268
I 0.238 0.749 0.234
I 0.962 0.515 0.366
I 0.273 0.767 0.482
I 0.037 0.014 0.136
I 0.728 0.263 0.019
I 0.758 0.751 0.234
I 0.242 0.252 0.266
I 0.464 0.500 0.121
I 0.538 0.000 0.380
I 0.959 0.485 0.137
I 0.272 0.234 0.020
I 0.727 0.738 0.481
I 0.036 0.988 0.364
Li has 6 I at 2.81–3.18 Å; Ga has 2 or 3 I at 2.56–3.11 Å (uncounted ones from 3.11); Pd has 4 I at 2.65–2.98 Å; Ga–Pd contacts of 2.48 Å.
Volume 29.81 Å³/atom. Energy +8.8 meV/atom.
By those neighbours, the Li polyhedra share corners and edges with one another and form sheets; no two Ga share an anion; the Pd polyhedra share edges with one another and form chains. All the bonds between cations and anions together form a three-dimensional network.

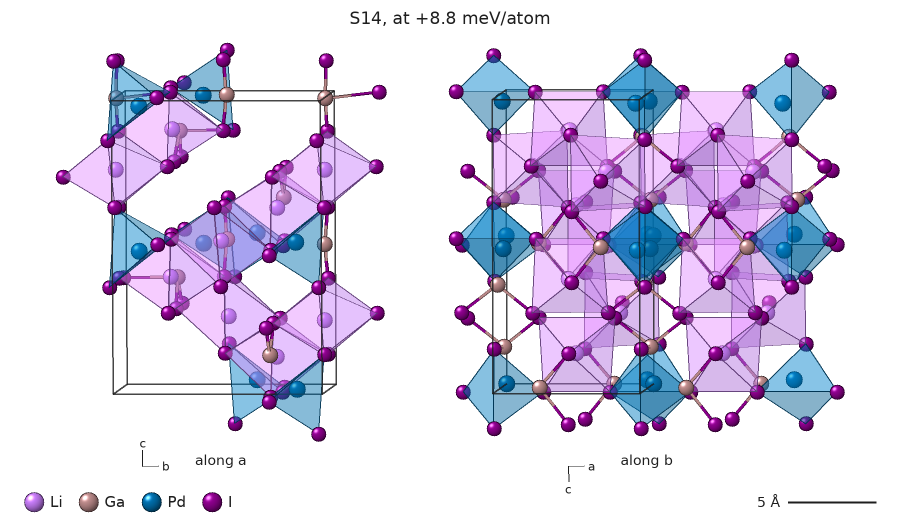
S14, at +8.8 meV/atom, seen along a (left) and along b (right), with its conventional cell outlined. Polyhedra are drawn round Li and Pd.

S15, with 28 atoms in the cell that was calculated:
P1; a 8.315, b 8.333, c 12.080, α 90.0, β 89.8, γ 89.9
Li 0.731 0.994 0.122
Li 0.999 0.274 0.875
Li 0.498 0.219 0.375
Li 0.267 0.995 0.628
Ga 0.498 0.766 0.375
Ga 0.769 0.507 0.126
Ga 0.229 0.509 0.625
Ga 0.499 0.238 0.875
Pd 0.469 0.471 0.748
Pd 0.529 0.471 0.003
Pd 0.469 0.533 0.502
Pd 0.528 0.533 0.248
I 0.963 0.260 0.123
I 0.032 0.746 0.629
I 0.259 0.037 0.874
I 0.738 0.965 0.370
I 0.966 0.744 0.122
I 0.258 0.966 0.380
I 0.740 0.036 0.876
I 0.035 0.263 0.627
I 0.458 0.772 0.111
I 0.231 0.460 0.364
I 0.767 0.537 0.861
I 0.540 0.225 0.614
I 0.539 0.772 0.639
I 0.230 0.537 0.889
I 0.767 0.459 0.386
I 0.457 0.224 0.136
Li has 6 I at 2.85–3.01 Å; Ga has 2 I at 2.57–2.61 Å; Pd has 4 I at 2.65–2.97 Å.
Volume 29.89 Å³/atom. Energy +8.8 meV/atom.
By those neighbours, the Li polyhedra share edges with one another and form chains; no two Ga share an anion; the Pd polyhedra share edges with one another and form chains. All the bonds between cations and anions together form a three-dimensional network.

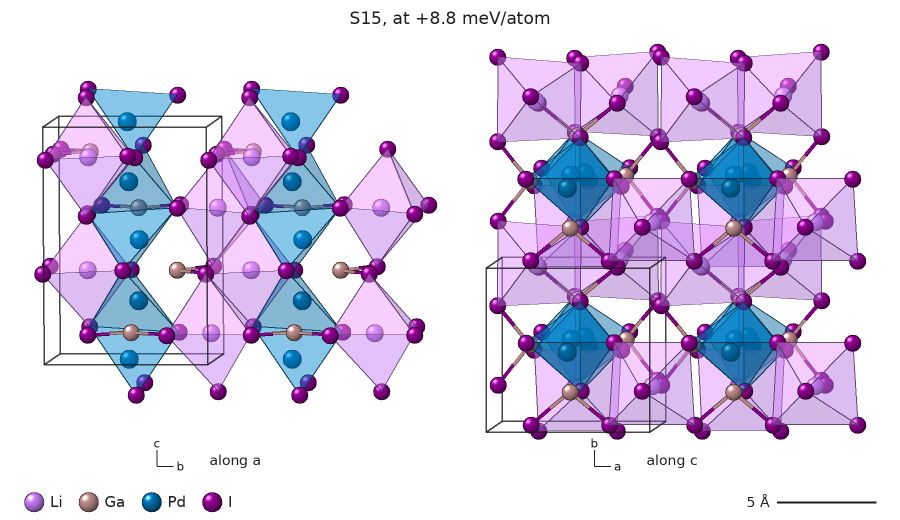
S15, at +8.8 meV/atom, seen along a (left) and along c (right), with its conventional cell outlined. Polyhedra are drawn round Li and Pd.

S16, with 14 atoms in the cell that was calculated:
P-1; a 7.288, b 8.182, c 8.222, α 63.8, β 73.6, γ 73.7
Li 2i 0.251 0.877 0.605
Ga 2i 0.726 0.660 0.907
Pd 2i 0.155 0.535 0.257
I 2i 0.500 0.976 0.759
I 2i 0.535 0.518 0.249
I 2i 0.010 0.218 0.033
I 2i 0.995 0.246 0.528
Li has 6 I at 2.93–3.02 Å; Ga has 3 I at 2.61–2.65 Å; Pd has 4 I at 2.68–2.85 Å; Ga–Pd contacts of 2.36 Å.
Volume 29.64 Å³/atom. Energy +9.3 meV/atom.
By those neighbours, the Li polyhedra share edges with one another and form chains; no two Ga share an anion; the Pd polyhedra share edges with one another and form isolated groups. All the bonds between cations and anions together form a three-dimensional network.

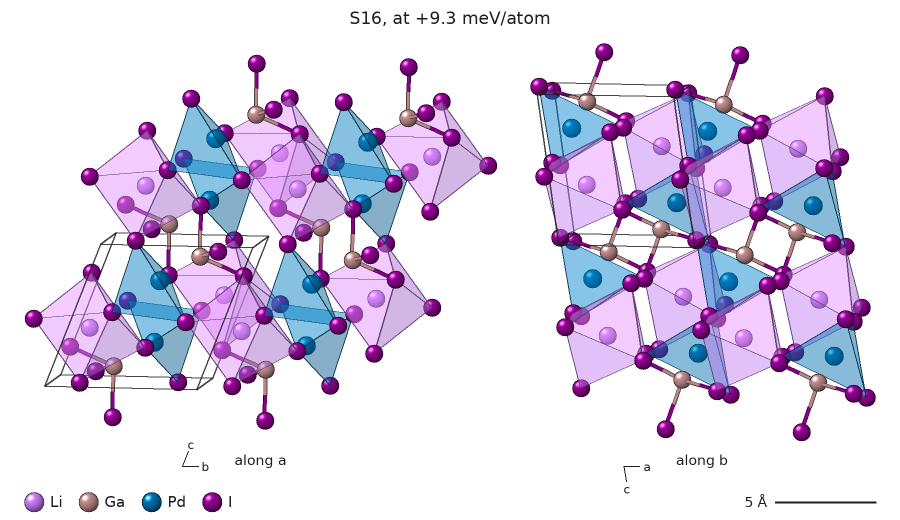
S16, at +9.3 meV/atom, seen along a (left) and along b (right), with its conventional cell outlined. Polyhedra are drawn round Li and Pd.

S17, with 56 atoms in the cell that was calculated:
P1; a 8.339, b 8.352, c 24.085, α 90.2, β 90.2, γ 90.6
Li 0.276 0.991 0.940
Li 0.012 0.258 0.562
Li 0.529 0.211 0.813
Li 0.763 0.991 0.685
Li 0.286 0.005 0.435
Li 0.008 0.272 0.062
Li 0.011 0.735 0.311
Li 0.740 0.004 0.187
Ga 0.516 0.765 0.820
Ga 0.237 0.498 0.938
Ga 0.736 0.547 0.684
Ga 0.474 0.272 0.560
Ga 0.515 0.776 0.310
Ga 0.241 0.500 0.429
Ga 0.781 0.504 0.187
Ga 0.505 0.233 0.067
Pd 0.699 0.309 0.625
Pd 0.476 0.461 0.001
Pd 0.525 0.536 0.755
Pd 0.479 0.522 0.879
Pd 0.541 0.473 0.126
Pd 0.475 0.486 0.491
Pd 0.546 0.536 0.249
Pd 0.485 0.538 0.371
I 0.041 0.253 0.940
I 0.981 0.732 0.686
I 0.751 0.031 0.562
I 0.278 0.962 0.815
I 0.045 0.737 0.940
I 0.759 0.959 0.811
I 0.277 0.031 0.560
I 0.978 0.256 0.686
I 0.551 0.768 0.946
I 0.774 0.458 0.819
I 0.250 0.521 0.569
I 0.467 0.237 0.696
I 0.486 0.764 0.678
I 0.772 0.533 0.550
I 0.233 0.455 0.810
I 0.549 0.218 0.934
I 0.045 0.256 0.436
I 0.980 0.747 0.187
I 0.745 0.035 0.065
I 0.272 0.969 0.312
I 0.047 0.741 0.436
I 0.757 0.975 0.310
I 0.264 0.032 0.064
I 0.978 0.264 0.186
I 0.552 0.782 0.440
I 0.787 0.468 0.318
I 0.242 0.535 0.070
I 0.473 0.231 0.195
I 0.474 0.775 0.181
I 0.781 0.537 0.056
I 0.238 0.466 0.304
I 0.548 0.235 0.428
Li has 6 I at 2.83–3.24 Å; Ga has 2 or 3 I at 2.55–3.10 Å (uncounted ones from 3.09); Pd has 4 I at 2.66–2.96 Å; Ga–Pd contacts of 2.45–2.48 Å.
Volume 29.95 Å³/atom. Energy +9.4 meV/atom.
By those neighbours, the Li polyhedra share edges with one another and form chains; no two Ga share an anion; the Pd polyhedra share corners and edges with one another and form chains. All the bonds between cations and anions together form a three-dimensional network.

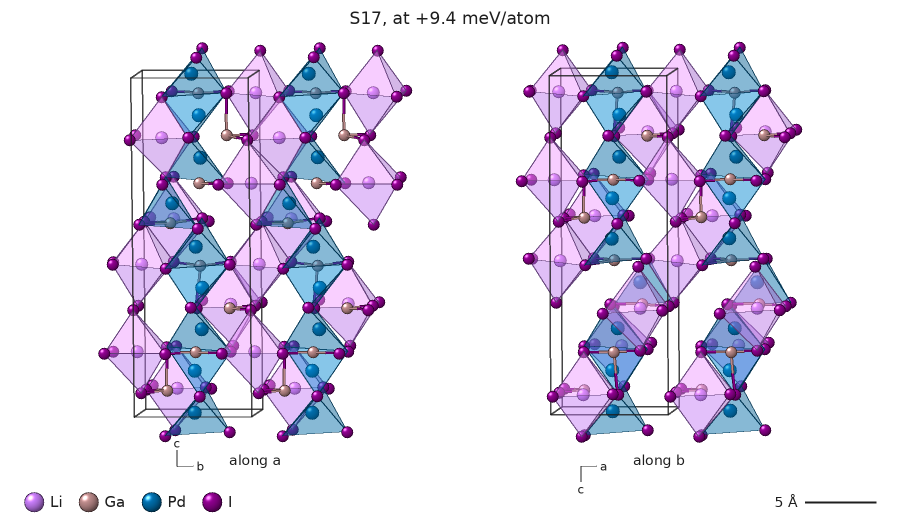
S17, at +9.4 meV/atom, seen along a (left) and along b (right), with its conventional cell outlined. Polyhedra are drawn round Li and Pd.

S18, with 56 atoms in the cell that was calculated:
P1; a 8.364, b 11.925, c 16.716, α 90.0, β 90.0, γ 90.0
Li 0.229 0.250 0.748
Li 0.500 0.500 0.616
Li 0.499 0.000 0.886
Li 0.771 0.751 0.748
Li 0.232 0.236 0.252
Li 0.499 0.500 0.108
Li 0.000 0.500 0.366
Li 0.767 0.765 0.252
Ga 0.999 0.000 0.865
Ga 0.000 0.501 0.633
Ga 0.731 0.754 0.000
Ga 0.268 0.247 0.000
Ga 0.000 0.000 0.363
Ga 0.999 0.500 0.131
Ga 0.726 0.768 0.500
Ga 0.274 0.233 0.500
Pd 0.959 0.632 0.518
Pd 0.041 0.369 0.518
Pd 0.969 0.877 0.984
Pd 0.030 0.124 0.984
Pd 0.966 0.627 0.015
Pd 0.033 0.374 0.015
Pd 0.976 0.877 0.484
Pd 0.024 0.123 0.484
I 0.465 0.250 0.880
I 0.531 0.748 0.621
I 0.758 0.000 0.767
I 0.240 0.500 0.733
I 0.964 0.264 0.864
I 0.270 0.516 0.981
I 0.037 0.768 0.637
I 0.726 0.010 0.517
I 0.760 0.501 0.733
I 0.241 0.001 0.767
I 0.469 0.252 0.621
I 0.534 0.751 0.880
I 0.963 0.233 0.637
I 0.274 0.990 0.517
I 0.729 0.485 0.981
I 0.035 0.737 0.864
I 0.462 0.256 0.379
I 0.533 0.747 0.121
I 0.757 0.001 0.269
I 0.238 0.498 0.233
I 0.961 0.263 0.362
I 0.266 0.518 0.482
I 0.036 0.765 0.135
I 0.727 0.014 0.019
I 0.761 0.503 0.233
I 0.242 0.000 0.269
I 0.466 0.253 0.121
I 0.537 0.745 0.379
I 0.962 0.236 0.135
I 0.272 0.987 0.019
I 0.734 0.483 0.482
I 0.039 0.738 0.362
Li has 6 I at 2.83–3.14 Å; Ga has 2 or 3 I at 2.57–3.11 Å (uncounted ones from 3.15); Pd has 4 I at 2.64–2.98 Å; Ga–Pd contacts of 2.48 Å.
Volume 29.77 Å³/atom. Energy +9.5 meV/atom.

S41, with 14 atoms in the cell that was calculated:
P1; a 7.419, b 8.019, c 8.128, α 60.5, β 86.9, γ 90.0
Li 0.492 0.350 0.006
Li 0.492 0.858 0.006
Ga 0.911 0.620 0.973
Ga 0.988 0.054 0.108
Pd 0.097 0.895 0.927
Pd 0.097 0.391 0.927
I 0.802 0.991 0.732
I 0.660 0.487 0.241
I 0.174 0.715 0.290
I 0.324 0.726 0.762
I 0.174 0.211 0.290
I 0.326 0.228 0.758
I 0.661 0.983 0.249
I 0.802 0.491 0.732
Li has 6 I at 2.92–3.00 Å; Ga has 3 I at 2.57–2.79 Å; Pd has 4 I at 2.66–2.84 Å; Ga–Pd contacts of 2.46–2.47 Å.
Volume 30.02 Å³/atom. Energy +10.5 meV/atom.
By those neighbours, the Li polyhedra share edges with one another and form chains; no two Ga share an anion; the Pd polyhedra share corners with one another and form chains. All the bonds between cations and anions together form sheets.

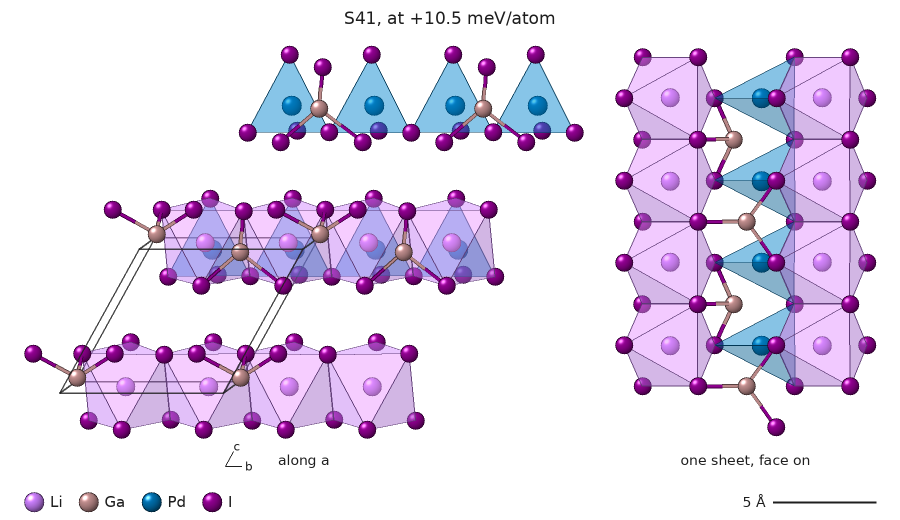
S41, at +10.5 meV/atom, seen along a (left) and as one sheet, face on (right), with its conventional cell outlined. Polyhedra are drawn round Li and Pd.

S77, with 14 atoms in the cell that was calculated:
Cm; a 14.159, b 8.015, c 9.949, α 90.0, β 131.9, γ 90.0
Li 4b 0.532 0.753 0.973
Ga 2a 0.733 0.500 0.475
Ga 2a 0.338 0.500 0.554
Pd 4b 0.269 0.248 0.368
I 2a 0.825 0.500 0.803
I 4b 0.514 0.250 0.663
I 2a 0.239 0.000 0.141
I 4b 0.549 0.250 0.292
I 2a 0.831 0.000 0.805
I 2a 0.238 0.500 0.140
Li has 6 I at 2.92–3.02 Å; Ga has 3 I at 2.57–2.79 Å; Pd has 4 I at 2.66–2.84 Å; Ga–Pd contacts of 2.46–2.47 Å.
Volume 30.02 Å³/atom. Energy +11.0 meV/atom.
By those neighbours, the Li polyhedra share edges with one another and form chains; no two Ga share an anion; the Pd polyhedra share corners with one another and form chains. All the bonds between cations and anions together form sheets.

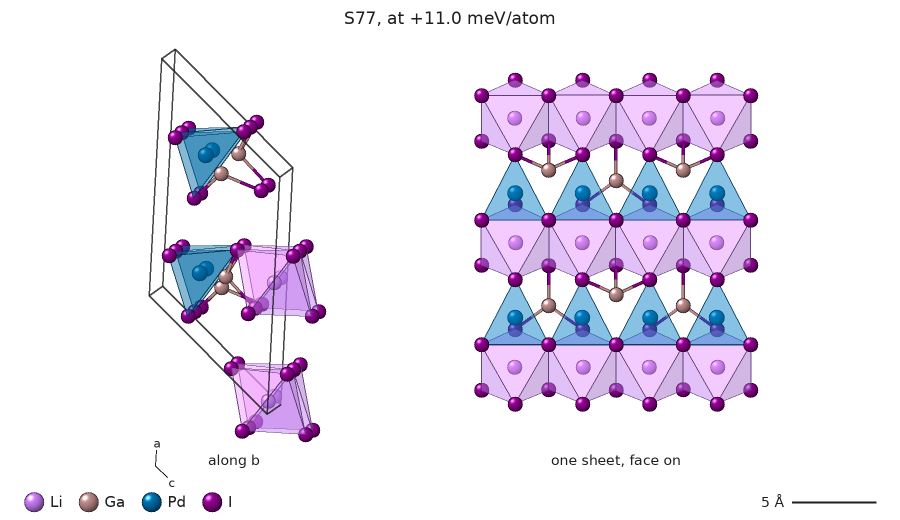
S77, at +11.0 meV/atom, seen along b (left) and as one sheet, face on (right), with its conventional cell outlined. Polyhedra are drawn round Li and Pd.

S571, with 14 atoms in the cell that was calculated:
P1; a 7.112, b 8.227, c 8.294, α 60.7, β 88.3, γ 88.8
Li 0.335 0.680 0.881
Li 0.819 0.889 0.663
Ga 0.794 0.430 0.132
Ga 0.314 0.213 0.438
Pd 0.618 0.151 0.331
Pd 0.128 0.337 0.154
I 0.973 0.000 0.292
I 0.669 0.760 0.038
I 0.665 0.283 0.562
I 0.175 0.569 0.286
I 0.473 0.286 0.996
I 0.156 0.039 0.761
I 0.480 0.794 0.530
I 0.977 0.520 0.798
Li has 6 I at 2.76–3.20 Å; Ga has 3 I at 2.58–3.08 Å; Pd has 4 I at 2.65–2.87 Å; Ga–Pd contacts of 2.42–2.47 Å.
Volume 30.21 Å³/atom. Energy +24.1 meV/atom.
By those neighbours, the Li polyhedra share edges with one another and form chains; no two Ga share an anion; the Pd polyhedra share corners with one another and form chains. All the bonds between cations and anions together form sheets.

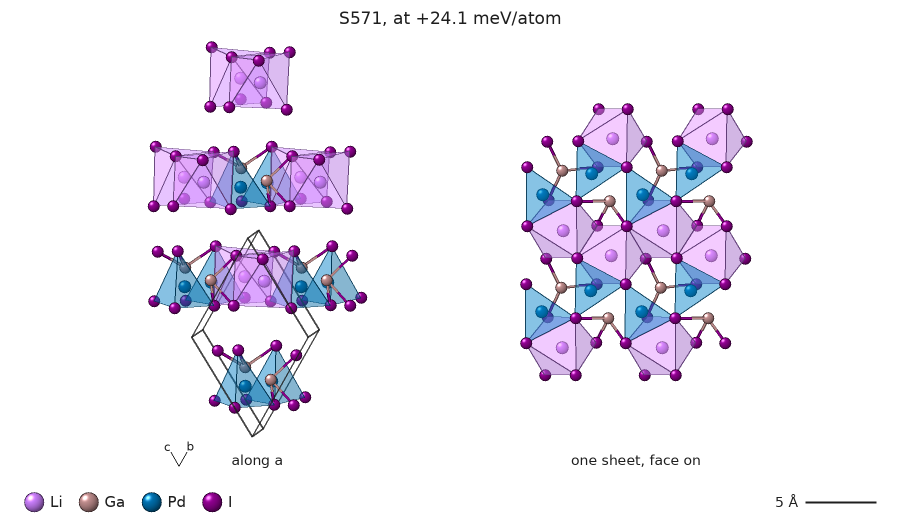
S571, at +24.1 meV/atom, seen along a (left) and as one sheet, face on (right), with its conventional cell outlined. Polyhedra are drawn round Li and Pd.

The lowest state's formation energy from the elements is -0.729 eV per atom. It lies at +75.2 meV/atom against the lowest mixture of the competing phases that were tried.
